# Isotope shifts of the vibrations: LiLaYGe3Se9Cl, polymorph F1

The nominal charges in LiLaYGe3Se9Cl are Li +1, La +3, Y +3, Ge +4, Se -2 and Cl -1.

## Ordering F1-1 (Pm)

It stands for 84% of the polymorph at 300 K. Its modes are its own, so what follows isn't averaged with other orderings.

The modes are from r²SCAN+rVV10, in our DFT code.

Changing an isotope changes the masses and leaves the force constants alone, so the shifts show which atoms each line belongs to. The dynamical matrix was built again from the force constants that were calculated for the vibrations at Γ, with each of the elements below in turn given another mass, and modes were paired by the overlap of their eigenvectors. A star marks a pair whose squared overlap is under 0.7, where the new mass mixes neighbouring modes and the shift means little. The masses are physical constants.

| Element | Usual mass (amu) | Substituted mass (amu) |
| --- | --- | --- |
| Li | 6.940 | 6.015 |
| Cl | 35.450 | 36.966 |
| Ge | 72.630 | 75.921 |
| Se | 78.971 | 81.917 |

| cm⁻¹ | Symmetry | Li's share (%), and shift with ⁶Li (cm⁻¹) | Cl's share (%), and shift with ³⁷Cl (cm⁻¹) | Ge's share (%), and shift with ⁷⁶Ge (cm⁻¹) | Se's share (%), and shift with ⁸²Se (cm⁻¹) |
| --- | --- | --- | --- | --- | --- |
| 27.6 | A″ | 8, 0.15 | 52, -0.30 | 6, -0.04 | 24, -0.13 |
| 28.3 | A′ | 3, 0.06 | 4, -0.03 | 6, -0.04 | 59, -0.31 |
| 30.3 | A″ | 1, 0.03 | 8, -0.05 | 8, -0.05 | 70, -0.38 |
| 33.7 | A′ | 2, 0.05 | 6, -0.04 | 15, -0.11 | 58, -0.36 |
| 36.9 | A′ | 0, 0.01 | 3, -0.02 | 8, -0.07 | 60, -0.41 |
| 37.8 | A″ | 2, 0.06 | 14, -0.11 | 10, -0.09 | 51, -0.35 |
| 38.0 | A′ | 1, 0.02 | 1, -0.01 | 22, -0.18 | 63, -0.44 |
| 38.8 | A′ | 1, 0.02 | 5, -0.04 | 8, -0.07 | 51, -0.37 |
| 39.1 | A″ | 1, 0.04 | 8, -0.07 | 5, -0.04 | 62, -0.44 |
| 42.9 | A″ | 4, 0.11 | 34, -0.32 | 9, -0.08 | 36, -0.29 |
| 44.6 | A′ | 5, 0.16 | 14, -0.14 | 10, -0.10 | 58, -0.48 |
| 47.8 | A″ | 0, 0.00 | 1, -0.01 | 8, -0.09 | 67, -0.59 |
| 50.0 | A″ | 2, 0.07 | 31, -0.32 | 8, -0.09 | 49, -0.45 |
| 50.6 | A′ | 1, 0.05 | 3, -0.04 | 13, -0.15 | 58, -0.54 |
| 52.3 | A′ | 2, 0.07 | 10, -0.13 | 10, -0.12 | 57, -0.56 |
| 52.4 | A″ | 1, 0.05 | 10, -0.10 | 9, -0.11 | 54, -0.52 |
| 53.2 | A′ | 4, 0.15 | 20, -0.21 | 9, -0.11 | 54, -0.52 |
| 56.2 | A″ | 0, 0.01 | 6, -0.07 | 24, -0.30 | 56, -0.59 |
| 57.4 | A′ | 3, 0.09 | 5, -0.06 | 6, -0.08 | 68, -0.71 |
| 60.0 | A′ | 5, 0.20 | 16, -0.20 | 8, -0.10 | 59, -0.64 |
| 60.0 | A″ | 0, 0.02 | 7, -0.09 | 19, -0.27 | 61, -0.67 |
| 61.0 | A′ | 0, 0.01 | 2, -0.02 | 13, -0.19 | 74, -0.83 |
| 61.7 | A′ | 1, 0.03 | 4, -0.05 | 8, -0.11 | 60, -0.69 |
| 61.9 | A″ | 1, 0.04 | 9, -0.11 | 27, -0.36 | 57, -0.65 |
| 64.1 | A′ | 3, 0.12 | 16, -0.20 | 8, -0.12 | 49, -0.56 |
| 64.5 | A″ | 0, 0.01 | 1, -0.01 | 30, -0.44 | 65, -0.76 |
| 65.5 | A′ | 0, 0.01 | 2, -0.02 | 24, -0.35 | 68, -0.82 |
| 65.5 | A″ | 0, 0.01 | 2, -0.03 | 25, -0.36 | 68, -0.80 |
| 67.3 | A′ | 1, 0.06 | 3, -0.04 | 14, -0.21 | 65, -0.81 |
| 68.6 | A″ | 0, 0.01 | 1, -0.01 | 15, -0.26 | 74, -0.96 |
| 69.1 | A″ | 1, 0.03 | 3, -0.04 | 19, -0.27 | 73, -0.90 |
| 70.0 | A′ | 1, 0.05 | 1, -0.02 | 11, -0.18 | 79, -1.01 |
| 70.3 | A′ | 0, 0.02 | 1, -0.02 | 18, -0.29 | 63, -0.81 |
| 70.5 | A″ | 0, 0.00 | 2, -0.03 | 29, -0.46 | 64, -0.83 |
| 72.6 | A′ | 2, 0.08 | 1, -0.01 | 13, -0.21 | 72, -0.96 |
| 73.6 | A″ | 0, 0.01 | 0, -0.01 | 26, -0.42 | 63, -0.85 |
| 74.3 | A′ | 0, 0.02 | 2, -0.03 | 13, -0.22 | 53, -0.71 |
| 74.7 | A″ | 1, 0.03 | 5, -0.08 | 25, -0.42 | 62, -0.85 |
| 75.7 | A′ | 2, 0.12 | 2, -0.04 | 12, -0.21 | 58, -0.89* |
| 75.9 | A′ | 1, 0.03 | 3, -0.04 | 11, -0.19 | 69, -0.87* |
| 76.6 | A″ | 0, 0.01 | 1, -0.02 | 21, -0.36 | 65, -0.93 |
| 77.4 | A″ | 1, 0.05 | 4, -0.06 | 23, -0.39 | 62, -0.88 |
| 77.8 | A″ | 0, 0.01 | 0, -0.01 | 16, -0.28 | 61, -0.85 |
| 78.7 | A′ | 3, 0.18 | 1, -0.02 | 11, -0.20 | 54, -0.79 |
| 79.8 | A″ | 0, 0.02 | 1, -0.02 | 18, -0.31 | 60, -0.86 |
| 81.0 | A′ | 2, 0.10 | 2, -0.04 | 9, -0.16 | 70, -1.03 |
| 82.3 | A′ | 2, 0.10 | 1, -0.01 | 8, -0.14 | 57, -0.87 |
| 83.4 | A″ | 0, 0.01 | 3, -0.06 | 16, -0.29 | 63, -0.96 |
| 85.6 | A′ | 2, 0.11 | 3, -0.06 | 7, -0.13 | 63, -1.00 |
| 86.6 | A″ | 0, 0.01 | 1, -0.02 | 30, -0.58 | 65, -1.03 |
| 87.7 | A′ | 1, 0.08 | 4, -0.08 | 11, -0.21 | 61, -0.97 |
| 89.8 | A″ | 0, 0.01 | 0, -0.01 | 8, -0.16 | 73, -1.20 |
| 90.5 | A′ | 1, 0.08 | 6, -0.12 | 12, -0.24 | 58, -0.96 |
| 93.7 | A′ | 1, 0.04 | 4, -0.13 | 4, -0.10 | 68, -1.17 |
| 94.4 | A′ | 1, 0.05 | 3, -0.10 | 5, -0.11 | 73, -1.25 |
| 95.1 | A″ | 0, 0.00 | 0, 0.00 | 21, -0.47 | 77, -1.34 |
| 96.1 | A″ | 0, 0.01 | 1, -0.01 | 26, -0.56 | 69, -1.22 |
| 97.0 | A′ | 2, 0.10 | 58, -1.25 | 4, -0.09 | 25, -0.80* |
| 97.6 | A′ | 1, 0.09 | 16, -0.15 | 10, -0.21 | 58, -0.66* |
| 98.8 | A″ | 0, 0.03 | 0, -0.01 | 21, -0.48 | 72, -1.31 |
| 101.1 | A″ | 1, 0.05 | 4, -0.09 | 14, -0.33 | 79, -1.46 |
| 103.4 | A″ | 0, 0.01 | 2, -0.05 | 20, -0.45 | 74, -1.40 |
| 104.9 | A′ | 4, 0.29 | 1, -0.02 | 25, -0.60 | 66, -1.27 |
| 106.3 | A″ | 0, 0.00 | 0, -0.01 | 23, -0.56 | 68, -1.33 |
| 107.3 | A′ | 0, 0.03 | 0, -0.01 | 20, -0.49 | 69, -1.36 |
| 107.8 | A″ | 0, 0.03 | 0, -0.01 | 19, -0.45 | 70, -1.39 |
| 110.4 | A′ | 1, 0.04 | 3, -0.08 | 23, -0.56 | 65, -1.32 |
| 111.0 | A″ | 1, 0.06 | 13, -0.41 | 13, -0.35 | 60, -1.28 |
| 111.7 | A″ | 0, 0.01 | 1, -0.03 | 9, -0.24 | 87, -1.77 |
| 111.8 | A′ | 0, 0.03 | 1, -0.03 | 24, -0.59 | 71, -1.45 |
| 112.3 | A″ | 0, 0.00 | 1, -0.03 | 11, -0.26 | 82, -1.68 |
| 113.8 | A″ | 1, 0.06 | 8, -0.22 | 16, -0.42 | 66, -1.39 |
| 114.9 | A′ | 1, 0.06 | 6, -0.15 | 20, -0.52 | 63, -1.37 |
| 115.3 | A″ | 1, 0.08 | 0, -0.01 | 20, -0.50 | 70, -1.46 |
| 117.0 | A″ | 2, 0.16 | 39, -0.88 | 7, -0.19 | 39, -1.06* |
| 117.6 | A′ | 4, 0.26 | 0, -0.01 | 19, -0.51 | 72, -1.56 |
| 118.2 | A″ | 0, 0.03 | 4, -0.06 | 10, -0.27 | 82, -1.51* |
| 118.8 | A′ | 0, 0.01 | 1, -0.03 | 15, -0.39 | 67, -1.44 |
| 120.2 | A″ | 0, 0.03 | 3, -0.05 | 17, -0.43 | 77, -1.65 |
| 120.3 | A′ | 3, 0.24 | 1, -0.04 | 20, -0.54 | 71, -1.58 |
| 121.1 | A′ | 1, 0.13 | 4, -0.10 | 15, -0.39 | 79, -1.74 |
| 122.5 | A″ | 0, 0.01 | 1, -0.03 | 18, -0.49 | 75, -1.67 |
| 123.7 | A′ | 1, 0.05 | 4, -0.13 | 12, -0.34 | 77, -1.79 |
| 124.9 | A′ | 3, 0.25 | 10, -0.26 | 16, -0.46 | 62, -1.40 |
| 125.7 | A″ | 1, 0.06 | 2, -0.04 | 6, -0.15 | 81, -1.83 |
| 128.0 | A′ | 0, 0.03 | 1, -0.04 | 18, -0.51 | 72, -1.67 |
| 128.8 | A′ | 1, 0.05 | 0, -0.01 | 17, -0.49 | 69, -1.62 |
| 130.8 | A′ | 5, 0.47 | 35, -0.91 | 8, -0.23 | 33, -0.80 |
| 132.7 | A″ | 3, 0.19 | 1, -0.03 | 3, -0.08 | 71, -1.73 |
| 133.9 | A′ | 0, 0.04 | 3, -0.09 | 8, -0.25 | 80, -1.92 |
| 134.6 | A″ | 1, 0.05 | 3, -0.12 | 10, -0.29 | 83, -2.03 |
| 136.1 | A′ | 1, 0.06 | 2, -0.04 | 2, -0.07 | 87, -2.13 |
| 137.4 | A″ | 15, 1.04 | 27, -0.89 | 1, -0.04 | 43, -1.30 |
| 139.3 | A″ | 3, 0.48 | 8, -0.19 | 5, -0.14 | 74, -1.76 |
| 140.4 | A′ | 1, 0.07 | 1, -0.03 | 8, -0.24 | 84, -2.14 |
| 143.7 | A″ | 0, 0.04 | 0, -0.02 | 5, -0.15 | 73, -1.90 |
| 144.0 | A′ | 5, 0.24 | 1, -0.04 | 6, -0.19 | 83, -2.20 |
| 145.0 | A″ | 1, 0.16 | 5, -0.17 | 3, -0.10 | 80, -2.06 |
| 145.1 | A′ | 7, 0.65 | 1, -0.03 | 4, -0.12 | 77, -2.02 |
| 146.8 | A′ | 4, 0.38 | 22, -1.07 | 5, -0.14 | 64, -1.96 |
| 149.0 | A″ | 1, 0.05 | 4, 0.09* | 3, -0.10 | 72, -2.14 |
| 149.4 | A″ | 5, 0.59 | 26, -0.92* | 2, -0.06 | 59, -1.33 |
| 149.7 | A′ | 6, 0.56 | 46, -1.05 | 2, -0.08 | 39, -0.77 |
| 150.8 | A′ | 3, 0.27 | 0, -0.01 | 3, -0.12 | 83, -2.38 |
| 152.1 | A″ | 2, 0.18 | 1, -0.03 | 3, -0.10 | 74, -2.02 |
| 153.7 | A′ | 10, 0.75 | 2, -0.05 | 1, -0.04 | 49, -1.37 |
| 156.2 | A′ | 10, 0.91* | 2, -0.06 | 3, -0.10 | 62, -1.71 |
| 157.5 | A′ | 2, 0.69* | 1, -0.02 | 1, -0.05 | 62, -1.75 |
| 157.5 | A″ | 2, 0.17 | 2, -0.05 | 2, -0.08 | 82, -2.34 |
| 160.2 | A′ | 1, 0.06 | 5, -0.15 | 1, -0.05 | 82, -2.37 |
| 161.4 | A′ | 8, 0.91* | 1, -0.04 | 2, -0.07 | 59, -1.70 |
| 163.0 | A′ | 4, 1.51* | 2, -0.06 | 1, -0.04 | 62, -1.81 |
| 165.9 | A″ | 0, 0.02 | 0, -0.01 | 0, -0.01 | 35, -1.05 |
| 168.0 | A′ | 1, 0.11 | 2, -0.07 | 2, -0.07 | 78, -2.40 |
| 169.0 | A′ | 1, 0.23 | 2, -0.06 | 1, -0.04 | 62, -1.82 |
| 169.2 | A″ | 18, 1.00 | 12, -0.45 | 1, -0.03 | 31, -1.02 |
| 171.3 | A″ | 3, 0.21 | 0, -0.01 | 1, -0.04 | 59, -1.77 |
| 173.2 | A′ | 0, 0.07 | 2, -0.10 | 1, -0.04 | 63, -2.04 |
| 173.9 | A″ | 30, 5.14 | 15, -0.52 | 2, -0.08 | 34, -1.03 |
| 175.0 | A′ | 1, 0.09 | 2, -0.08 | 1, -0.05 | 63, -1.90 |
| 178.3 | A″ | 0, -0.10 | 0, -0.01 | 2, -0.10 | 53, -1.71 |
| 178.7 | A′ | 1, 0.09 | 0, -0.01 | 1, -0.03 | 67, -2.15 |
| 183.5 | A′ | 6, 0.61 | 40, -2.23 | 1, -0.04 | 31, -1.35 |
| 185.2 | A′ | 2, 0.24 | 36, -0.81 | 1, -0.03 | 33, -1.30* |
| 186.3 | A′ | 1, 0.10 | 7, -0.15 | 5, -0.21 | 58, -1.50* |
| 186.8 | A″ | 1, 0.13 | 0, -0.01 | 7, -0.28 | 64, -2.22 |
| 190.7 | A″ | 0, 0.02 | 0, 0.00 | 6, -0.30 | 80, -2.77 |
| 194.5 | A″ | 0, 0.00 | 0, 0.00 | 8, -0.39 | 89, -3.17 |
| 194.7 | A′ | 5, 0.20* | 7, -0.59* | 2, -0.13 | 53, -1.88 |
| 195.0 | A′ | 5, 0.53* | 7, -0.21 | 6, -0.24 | 70, -2.77 |
| 196.0 | A″ | 0, 0.02 | 0, -0.02 | 30, -1.44 | 68, -2.55 |
| 197.6 | A″ | 0, 0.06 | 0, -0.02 | 21, -1.32 | 75, -2.86 |
| 198.1 | A′ | 2, 0.07 | 7, 0.18* | 4, -0.21 | 79, -2.96 |
| 198.6 | A″ | 0, 0.06 | 0, 0.00 | 24, -0.67 | 72, -2.55 |
| 198.8 | A′ | 23, 3.32 | 32, -1.57* | 3, -0.12 | 39, -1.00 |
| 200.1 | A″ | 0, 0.00 | 0, 0.00 | 11, -0.43 | 87, -3.01 |
| 202.2 | A″ | 0, 0.05 | 0, 0.00 | 26, -0.96 | 70, -2.44 |
| 205.1 | A″ | 0, 0.02 | 1, -0.04 | 22, -1.60 | 59, -2.16 |
| 206.6 | A′ | 0, 0.05 | 1, -0.06 | 2, -0.12 | 81, -3.05 |
| 206.9 | A″ | 0, 0.02 | 1, -0.05 | 33, -0.86 | 52, -1.90 |
| 208.6 | A′ | 1, 0.09 | 1, -0.05 | 2, -0.10 | 92, -3.50 |
| 209.6 | A′ | 1, 0.06 | 1, -0.06 | 2, -0.10 | 82, -3.05 |
| 210.5 | A′ | 2, 0.36 | 1, -0.06 | 2, -0.09 | 85, -3.14 |
| 216.8 | A″ | 0, 0.03 | 0, -0.02 | 2, -0.11 | 39, -1.51 |
| 223.8 | A″ | 20, 3.58* | 53, -2.44 | 7, -0.49 | 9, -0.40 |
| 223.9 | A′ | 3, 0.39 | 4, -0.25 | 54, -2.68 | 37, -1.51 |
| 225.7 | A′ | 2, 0.21 | 10, -0.61 | 46, -2.32 | 40, -1.65 |
| 226.9 | A″ | 0, -0.29* | 0, -0.02 | 51, -2.43 | 46, -1.87 |
| 230.9 | A′ | 33, 2.88* | 33, -1.52 | 17, -0.96 | 15, -0.57 |
| 231.6 | A″ | 3, 0.93 | 4, -0.13 | 50, -2.44 | 41, -1.66 |
| 235.4 | A′ | 7, 0.74* | 12, -1.22 | 50, -2.97 | 26, -1.16 |
| 236.9 | A′ | 5, 0.56* | 2, -0.06 | 54, -2.63 | 34, -1.44 |
| 238.2 | A′ | 10, 6.99* | 45, -1.54* | 23, -1.17 | 11, -0.41 |
| 241.5 | A′ | 1, -0.12 | 7, -0.20 | 61, -2.82 | 27, -1.16 |
| 244.3 | A″ | 5, 0.89 | 2, -0.08 | 48, -2.53 | 40, -1.74 |
| 254.0 | A′ | 1, 0.26 | 3, -0.13 | 60, -3.25 | 34, -1.53 |
| 257.2 | A″ | 1, 0.18 | 0, -0.01 | 49, -2.76 | 49, -2.25 |
| 260.2 | A″ | 0, 0.04 | 0, 0.00 | 53, -2.98 | 47, -2.19 |
| 260.5 | A′ | 77, 11.92* | 1, -0.03 | 8, -0.49 | 13, -0.64 |
| 267.3 | A″ | 2, 0.24 | 0, 0.00 | 49, -2.85 | 42, -2.01 |
| 273.2 | A″ | 10, 0.93 | 1, -0.07 | 49, -2.98 | 39, -1.98 |
| 274.6 | A′ | 1, 0.54 | 0, -0.01 | 57, -3.38 | 42, -2.07 |
| 275.7 | A′ | 0, 0.03 | 0, 0.00 | 56, -3.34 | 41, -2.01 |
| 276.3 | A″ | 2, 0.22 | 0, -0.01 | 58, -3.50 | 39, -1.92 |
| 277.8 | A′ | 5, 3.06 | 0, -0.01 | 53, -3.16 | 41, -2.04 |
| 278.6 | A″ | 49, 18.21* | 9, -0.53 | 24, -2.42* | 18, -1.34 |
| 280.7 | A″ | 30, -0.79* | 5, -0.21 | 37, -1.18* | 28, -0.94 |
| 290.1 | A′ | 0, 0.08 | 0, 0.00 | 60, -3.80 | 39, -2.03 |
| 291.0 | A″ | 2, 0.16 | 0, -0.01 | 58, -3.69 | 39, -2.05 |
| 296.0 | A′ | 1, 0.16 | 0, -0.01 | 59, -3.81 | 39, -2.11 |
| 298.0 | A′ | 0, 0.08 | 0, 0.00 | 58, -3.79 | 41, -2.18 |
| 298.5 | A″ | 1, 0.03 | 0, 0.00 | 58, -3.80 | 41, -2.19 |
| 300.4 | A″ | 31, 5.78* | 0, -0.02 | 39, -2.99* | 26, -1.49 |
| 301.9 | A″ | 5, -0.23 | 0, 0.00 | 58, -3.49* | 37, -1.94 |
| 302.7 | A′ | 0, 0.02 | 0, -0.01 | 61, -4.00 | 38, -2.06 |
| 307.4 | A′ | 1, 0.39 | 0, 0.00 | 61, -4.06 | 37, -2.05 |
| 309.9 | A″ | 1, 0.08 | 0, -0.01 | 62, -4.17 | 36, -2.02 |
| 311.4 | A″ | 3, 0.76 | 0, -0.02 | 59, -4.02 | 36, -2.03 |
| 313.4 | A′ | 0, 0.05 | 0, -0.01 | 62, -4.26 | 36, -2.05 |
| 313.9 | A′ | 2, 0.28 | 0, -0.03 | 61, -4.19 | 36, -2.03 |
| 317.2 | A′ | 46, 6.29 | 7, -0.46 | 29, -2.38 | 17, -1.02 |
| 322.6 | A′ | 14, 1.26 | 1, -0.08 | 53, -3.92 | 31, -1.83 |
| 328.1 | A″ | 78, 20.39 | 15, -1.04 | 4, -0.60 | 2, -0.17 |
| 328.2 | A′ | 45, 16.88 | 5, -0.30 | 32, -1.87 | 18, -0.94 |
| 330.7 | A″ | 49, 14.36 | 2, -0.08 | 32, -1.82 | 17, -0.94 |
| 337.1 | A′ | 75, 20.73 | 8, -0.56 | 11, -0.64 | 5, -0.30 |
| 361.0 | A′ | 84, 22.71 | 15, -1.08 | 0, -0.03 | 0, -0.02 |
| 371.6 | A″ | 86, 23.92 | 13, -1.00 | 0, -0.01 | 0, -0.01 |
| 425.5 | A′ | 87, 27.60 | 13, -1.11 | 0, -0.01 | 0, -0.01 |

For a small change of mass, or a mode that the element dominates, and unless the mode mixes with a near one of its own symmetry, a shift is close to ω[√(1 − s(1 − m/m′)) − 1], where m and m′ are the two masses and s is the element's share of the kinetic energy. That is exact for a diatomic molecule, and for any mode to first order in the change of mass. For the mode at 425 cm⁻¹ (A′) with ⁶Li that is 425.5 × [√(1 − 0.869 × -0.1538) − 1] = 27.54 cm⁻¹, against 27.60 from the whole matrix. The shifts are harmonic, and leave out the change of volume and the disorder of a mixture of isotopes.

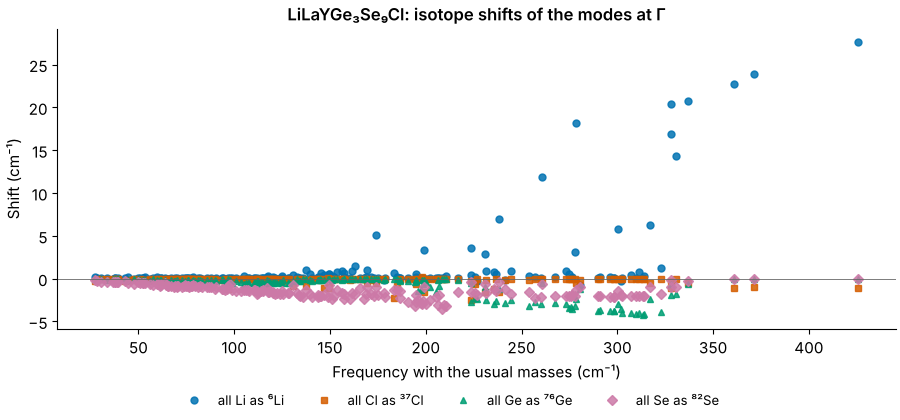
How far each real mode at Γ of ordering F1-1 (Pm) moves when all atoms of one element are given another isotope's mass.

## Ordering F1-4 (P1)

It stands for 15% of the polymorph at 300 K. Its modes are its own, so what follows isn't averaged with other orderings.

The modes are from r²SCAN+rVV10, in our DFT code.

Changing an isotope changes the masses and leaves the force constants alone, so the shifts show which atoms each line belongs to. The dynamical matrix was built again from the force constants that were calculated for the vibrations at Γ, with each of the elements below in turn given another mass, and modes were paired by the overlap of their eigenvectors. A star marks a pair whose squared overlap is under 0.7, where the new mass mixes neighbouring modes and the shift means little. The masses are physical constants.

| Element | Usual mass (amu) | Substituted mass (amu) |
| --- | --- | --- |
| Li | 6.940 | 6.015 |
| Cl | 35.450 | 36.966 |
| Ge | 72.630 | 75.921 |
| Se | 78.971 | 81.917 |

| cm⁻¹ | Symmetry | Li's share (%), and shift with ⁶Li (cm⁻¹) | Cl's share (%), and shift with ³⁷Cl (cm⁻¹) | Ge's share (%), and shift with ⁷⁶Ge (cm⁻¹) | Se's share (%), and shift with ⁸²Se (cm⁻¹) |
| --- | --- | --- | --- | --- | --- |
| 26.9 | A | 7, 0.13 | 43, -0.25 | 5, -0.03 | 31, -0.16 |
| 28.8 | A | 2, 0.04 | 12, -0.07 | 3, -0.02 | 60, -0.32 |
| 29.2 | A | 2, 0.05 | 8, -0.05 | 6, -0.04 | 58, -0.30 |
| 30.4 | A | 1, 0.02 | 3, -0.02 | 7, -0.05 | 71, -0.39 |
| 35.3 | A | 2, 0.05 | 8, -0.06 | 17, -0.13 | 56, -0.37 |
| 36.4 | A | 2, 0.04 | 8, -0.06 | 10, -0.08 | 53, -0.35 |
| 38.6 | A | 1, 0.02 | 6, -0.05 | 14, -0.12 | 54, -0.39 |
| 39.4 | A | 1, 0.03 | 9, -0.11 | 4, -0.03 | 63, -0.46 |
| 39.9 | A | 3, 0.08 | 24, -0.17 | 9, -0.08 | 44, -0.32 |
| 41.5 | A | 1, 0.03 | 6, -0.06 | 16, -0.15 | 63, -0.48 |
| 42.0 | A | 1, 0.03 | 6, -0.05 | 12, -0.12 | 64, -0.49 |
| 46.3 | A | 4, 0.13 | 20, -0.20 | 7, -0.07 | 50, -0.43 |
| 47.6 | A | 4, 0.12 | 15, -0.17 | 10, -0.11 | 52, -0.46 |
| 48.6 | A | 2, 0.07 | 25, -0.23 | 9, -0.10 | 53, -0.46 |
| 50.7 | A | 1, 0.03 | 6, -0.05 | 7, -0.08 | 58, -0.54 |
| 53.7 | A | 4, 0.13 | 19, -0.22 | 11, -0.13 | 49, -0.49 |
| 54.4 | A | 1, 0.03 | 6, -0.06 | 21, -0.27 | 63, -0.62 |
| 55.4 | A | 1, 0.05 | 10, -0.12 | 13, -0.16 | 57, -0.58 |
| 56.2 | A | 1, 0.03 | 2, -0.02 | 11, -0.14 | 71, -0.73 |
| 59.2 | A | 3, 0.10 | 14, -0.17 | 13, -0.18 | 54, -0.58 |
| 59.9 | A | 1, 0.03 | 4, -0.06 | 12, -0.17 | 65, -0.72 |
| 60.4 | A | 1, 0.06 | 6, -0.08 | 13, -0.17 | 65, -0.72 |
| 62.0 | A | 1, 0.03 | 6, -0.07 | 24, -0.34 | 63, -0.72 |
| 62.6 | A | 0, 0.02 | 2, -0.03 | 16, -0.22 | 66, -0.76 |
| 63.6 | A | 0, 0.01 | 2, -0.02 | 24, -0.35 | 64, -0.75 |
| 64.2 | A | 4, 0.15 | 13, -0.17 | 12, -0.18 | 54, -0.63 |
| 65.2 | A | 2, 0.07 | 6, -0.08 | 18, -0.25 | 56, -0.66 |
| 66.3 | A | 0, 0.02 | 1, -0.02 | 19, -0.29 | 69, -0.84 |
| 67.4 | A | 0, 0.02 | 2, -0.03 | 14, -0.22 | 72, -0.89 |
| 68.0 | A | 1, 0.04 | 5, -0.07 | 20, -0.31 | 65, -0.81 |
| 69.0 | A | 0, 0.02 | 1, -0.02 | 18, -0.28 | 68, -0.86 |
| 70.0 | A | 1, 0.03 | 1, -0.02 | 21, -0.35 | 63, -0.81 |
| 70.6 | A | 1, 0.03 | 2, -0.03 | 23, -0.36 | 63, -0.82 |
| 71.0 | A | 0, 0.01 | 1, -0.01 | 19, -0.31 | 67, -0.87 |
| 72.2 | A | 1, 0.06 | 1, -0.01 | 12, -0.20 | 75, -0.98 |
| 72.5 | A | 2, 0.09 | 2, -0.03 | 14, -0.22 | 74, -0.98 |
| 74.6 | A | 1, 0.06 | 4, -0.07 | 13, -0.22 | 58, -0.85* |
| 74.8 | A | 1, 0.03 | 3, -0.04 | 23, -0.40 | 62, -0.78* |
| 76.0 | A | 1, 0.03 | 3, -0.04 | 19, -0.32 | 66, -0.95 |
| 76.1 | A | 0, 0.01 | 1, -0.02 | 17, -0.30 | 65, -0.89 |
| 76.8 | A | 1, 0.07 | 1, -0.02 | 23, -0.40 | 62, -0.87 |
| 77.1 | A | 0, 0.03 | 4, -0.06 | 18, -0.31 | 54, -0.76 |
| 77.9 | A | 1, 0.03 | 0, -0.01 | 13, -0.23 | 64, -0.91 |
| 78.7 | A | 0, 0.02 | 1, -0.01 | 19, -0.33 | 58, -0.84 |
| 79.0 | A | 1, 0.07 | 1, -0.02 | 16, -0.27 | 57, -0.82 |
| 81.2 | A | 1, 0.06 | 1, -0.02 | 10, -0.18 | 60, -0.89 |
| 81.7 | A | 2, 0.09 | 4, -0.08 | 9, -0.17 | 63, -0.93 |
| 83.9 | A | 1, 0.05 | 2, -0.03 | 17, -0.34 | 67, -1.03 |
| 84.6 | A | 0, 0.02 | 3, -0.05 | 16, -0.30 | 63, -0.98 |
| 85.9 | A | 1, 0.07 | 2, -0.05 | 16, -0.29 | 59, -0.93 |
| 87.8 | A | 1, 0.06 | 3, -0.07 | 14, -0.26 | 62, -1.00 |
| 89.3 | A | 0, 0.02 | 2, -0.05 | 11, -0.23 | 72, -1.19 |
| 90.3 | A | 1, 0.08 | 6, -0.11 | 11, -0.23 | 58, -0.93 |
| 92.9 | A | 0, 0.03 | 3, -0.09 | 6, -0.14 | 72, -1.22 |
| 93.7 | A | 1, 0.05 | 4, -0.12 | 4, -0.08 | 69, -1.20 |
| 95.5 | A | 2, 0.09 | 34, -0.86 | 14, -0.34 | 43, -0.92 |
| 96.1 | A | 1, 0.09 | 2, -0.05 | 10, -0.21 | 71, -1.24 |
| 96.7 | A | 1, 0.03 | 17, -0.28 | 17, -0.38 | 60, -1.11 |
| 97.1 | A | 1, 0.06 | 18, -0.14 | 19, -0.37 | 57, -0.78 |
| 100.1 | A | 0, 0.02 | 3, -0.06 | 13, -0.31 | 81, -1.48 |
| 100.7 | A | 1, 0.04 | 3, -0.05 | 16, -0.35 | 72, -1.30 |
| 102.8 | A | 0, 0.01 | 1, -0.02 | 24, -0.54 | 73, -1.37 |
| 104.4 | A | 3, 0.17 | 1, -0.02 | 24, -0.55 | 66, -1.26 |
| 105.3 | A | 1, 0.09 | 0, -0.01 | 23, -0.54 | 65, -1.26 |
| 106.5 | A | 0, 0.02 | 0, -0.01 | 19, -0.47 | 73, -1.43 |
| 108.4 | A | 1, 0.06 | 1, -0.03 | 23, -0.56 | 67, -1.34 |
| 109.3 | A | 0, 0.03 | 3, -0.10 | 14, -0.35 | 74, -1.50 |
| 109.9 | A | 1, 0.04 | 1, -0.04 | 14, -0.34 | 75, -1.49 |
| 111.1 | A | 1, 0.04 | 6, -0.17 | 9, -0.17 | 82, -1.67 |
| 111.3 | A | 0, 0.02 | 2, -0.03 | 22, -0.60 | 72, -1.47 |
| 112.5 | A | 1, 0.04 | 3, -0.08 | 24, -0.61 | 63, -1.30 |
| 114.5 | A | 2, 0.11 | 21, -0.63 | 14, -0.38 | 54, -1.24 |
| 115.0 | A | 1, 0.07 | 4, -0.10 | 23, -0.60 | 61, -1.32 |
| 116.0 | A | 2, 0.13 | 6, -0.16 | 18, -0.45 | 68, -1.46 |
| 116.8 | A | 0, 0.02 | 2, -0.07 | 13, -0.34 | 83, -1.78 |
| 117.5 | A | 2, 0.15 | 26, -0.44 | 8, -0.20 | 55, -1.05 |
| 118.5 | A | 4, 0.32 | 1, -0.01 | 20, -0.52 | 69, -1.49 |
| 119.6 | A | 1, 0.09 | 5, -0.11 | 19, -0.50 | 66, -1.44 |
| 120.3 | A | 1, 0.05 | 2, -0.04 | 20, -0.53 | 72, -1.57 |
| 120.9 | A | 0, 0.03 | 1, -0.04 | 17, -0.49* | 76, -1.67 |
| 121.0 | A | 0, 0.03 | 4, -0.08 | 20, -0.52* | 72, -1.58 |
| 123.2 | A | 3, 0.21 | 1, -0.03 | 8, -0.22 | 80, -1.79 |
| 124.7 | A | 1, 0.06 | 3, -0.06 | 8, -0.21 | 80, -1.80 |
| 125.4 | A | 1, 0.08 | 8, -0.26 | 15, -0.41 | 71, -1.74 |
| 126.2 | A | 2, 0.17 | 6, -0.13 | 14, -0.40 | 72, -1.59 |
| 128.4 | A | 1, 0.09 | 1, -0.02 | 17, -0.50 | 67, -1.58 |
| 129.0 | A | 0, 0.03 | 2, -0.06 | 15, -0.42 | 72, -1.64 |
| 130.7 | A | 9, 0.70 | 33, -0.82 | 8, -0.22 | 35, -0.80 |
| 133.7 | A | 0, 0.03 | 1, -0.06 | 10, -0.30 | 82, -2.01 |
| 134.4 | A | 4, 0.22 | 3, -0.13 | 5, -0.14 | 76, -1.88 |
| 135.2 | A | 0, 0.03 | 1, -0.05 | 7, -0.21 | 84, -2.09 |
| 135.7 | A | 1, 0.05 | 1, -0.02 | 2, -0.05 | 91, -2.21 |
| 136.4 | A | 16, 1.49 | 34, -0.99 | 2, -0.07 | 38, -1.01 |
| 140.7 | A | 1, 0.17 | 2, -0.06 | 4, -0.13 | 86, -2.18 |
| 142.3 | A | 5, 0.34 | 2, -0.05 | 5, -0.16 | 80, -2.08 |
| 143.1 | A | 1, 0.11 | 4, -0.12 | 5, -0.15 | 71, -1.84 |
| 145.6 | A | 4, 0.28 | 3, -0.22 | 4, -0.13 | 78, -2.13 |
| 146.4 | A | 3, 0.21 | 9, -0.55* | 4, -0.12 | 71, -1.93 |
| 146.9 | A | 4, 0.41 | 1, -0.03 | 3, -0.08 | 82, -2.16 |
| 147.5 | A | 5, 0.42 | 32, -1.00* | 4, -0.14 | 55, -1.75 |
| 148.1 | A | 1, 0.15 | 7, -0.31 | 3, -0.11 | 63, -1.76 |
| 148.9 | A | 4, 0.44 | 27, -0.48* | 2, -0.08 | 61, -1.44 |
| 150.5 | A | 2, 0.14 | 4, -0.12 | 2, -0.08 | 62, -1.82* |
| 151.0 | A | 5, 0.43 | 6, -0.13 | 4, -0.12 | 77, -1.81* |
| 152.2 | A | 3, 0.25 | 12, -0.27 | 3, -0.09 | 60, -1.56 |
| 153.3 | A | 4, 0.37 | 1, -0.02 | 2, -0.06 | 73, -2.04 |
| 155.9 | A | 3, 0.22 | 5, -0.13 | 1, -0.02 | 52, -1.45 |
| 158.7 | A | 21, 3.03* | 1, -0.05 | 2, -0.07 | 65, -1.94 |
| 159.6 | A | 9, -0.24* | 5, -0.14 | 1, -0.04 | 62, -1.69 |
| 161.0 | A | 1, 0.01 | 2, -0.09 | 1, -0.05 | 71, -2.08 |
| 161.9 | A | 8, 0.80* | 6, -0.28 | 1, -0.03 | 54, -1.61 |
| 162.8 | A | 32, 6.89* | 15, -0.40 | 1, -0.05 | 36, -1.02 |
| 165.0 | A | 6, 1.27* | 0, -0.01 | 2, -0.09 | 75, -2.31 |
| 166.2 | A | 2, 0.16* | 2, -0.07 | 1, -0.05 | 61, -1.77 |
| 166.6 | A | 4, -1.00* | 4, -0.13 | 2, -0.07 | 63, -1.82 |
| 168.2 | A | 1, -0.14 | 2, -0.07 | 1, -0.02 | 55, -1.77 |
| 169.0 | A | 2, 0.34 | 1, -0.03 | 1, -0.04 | 68, -1.91 |
| 171.5 | A | 2, 0.38 | 3, -0.10 | 1, -0.05 | 62, -1.92 |
| 174.1 | A | 1, 0.09 | 1, -0.06 | 2, -0.08 | 55, -1.72 |
| 177.6 | A | 0, 0.05 | 0, -0.01 | 2, -0.06 | 59, -1.90 |
| 179.1 | A | 0, 0.05 | 0, -0.02 | 1, -0.06 | 63, -2.02 |
| 182.4 | A | 3, 0.24 | 3, -0.15 | 4, -0.15 | 60, -2.02 |
| 183.1 | A | 0, 0.02 | 0, -0.03 | 5, -0.23 | 60, -2.01 |
| 184.9 | A | 2, 0.17 | 3, 0.00 | 2, -0.08 | 53, -1.83 |
| 186.7 | A | 3, 0.39 | 53, -2.76* | 2, -0.10 | 22, -0.08* |
| 187.5 | A | 1, 0.19 | 19, -0.19 | 5, -0.22 | 51, -2.55* |
| 191.9 | A | 1, 0.07 | 1, -0.08 | 4, -0.19 | 51, -1.63 |
| 192.4 | A | 1, 0.18 | 3, -0.10 | 17, -0.96 | 64, -2.39 |
| 193.5 | A | 0, 0.04 | 4, -0.11 | 8, -0.27 | 66, -2.51* |
| 194.3 | A | 0, 0.02 | 1, -0.02 | 10, -0.46 | 84, -2.75* |
| 195.9 | A | 11, 0.69 | 13, -0.83 | 10, -0.60* | 61, -2.44 |
| 197.1 | A | 1, 0.05 | 1, -0.04 | 7, -0.19 | 84, -3.08 |
| 197.5 | A | 1, 0.12 | 1, -0.06 | 38, -1.58* | 58, -1.98* |
| 198.4 | A | 1, 0.08 | 1, -0.12 | 7, -0.30 | 82, -3.11* |
| 199.2 | A | 4, 0.13 | 7, 0.19* | 7, -0.27 | 79, -3.04 |
| 199.8 | A | 15, 3.10* | 26, -1.24* | 6, -0.31 | 49, -1.25 |
| 201.8 | A | 1, -0.24 | 1, -0.04 | 24, -0.94 | 68, -2.35 |
| 204.6 | A | 0, 0.04 | 0, -0.02 | 23, -1.43 | 60, -2.13 |
| 204.9 | A | 0, 0.07 | 1, -0.02 | 5, -0.18 | 76, -2.90 |
| 206.9 | A | 0, 0.03 | 1, -0.04 | 30, -0.92 | 56, -2.31* |
| 208.2 | A | 1, 0.09 | 2, -0.08 | 3, -0.13 | 91, -3.27* |
| 209.0 | A | 0, 0.06 | 1, -0.05 | 2, -0.08 | 86, -3.19 |
| 209.5 | A | 3, 0.42 | 3, -0.13 | 2, -0.10 | 87, -3.23 |
| 216.3 | A | 0, 0.06 | 1, -0.10 | 4, -0.20 | 42, -1.59 |
| 221.2 | A | 15, 2.14* | 58, -2.63 | 6, 0.11* | 10, -0.44 |
| 223.4 | A | 4, 0.92* | 5, -0.18 | 53, -3.05* | 37, -1.42 |
| 225.7 | A | 3, 0.37 | 8, -0.53 | 45, -2.22 | 42, -1.72 |
| 226.7 | A | 1, 0.13 | 1, -0.03 | 52, -2.54 | 45, -1.81 |
| 229.8 | A | 13, 0.79 | 8, -0.52 | 43, -2.35 | 34, -1.49 |
| 231.7 | A | 32, 10.95* | 22, -0.88 | 23, -1.04 | 21, -0.75 |
| 234.4 | A | 5, -0.25 | 13, -1.18 | 49, -2.76 | 29, -1.27 |
| 237.1 | A | 1, 0.18 | 4, 0.04 | 56, -2.83 | 34, -1.46 |
| 237.8 | A | 8, -1.58* | 43, -1.79* | 27, -1.50 | 13, -0.49 |
| 241.4 | A | 2, 0.13 | 11, -0.31 | 57, -2.55 | 27, -1.13 |
| 244.0 | A | 6, 2.40* | 2, -0.09 | 48, -2.48 | 38, -1.66 |
| 252.3 | A | 32, 0.49* | 4, -0.16 | 36, -2.99* | 25, -1.33 |
| 253.0 | A | 45, 13.41* | 1, -0.04 | 31, -0.66* | 22, -0.77 |
| 257.6 | A | 2, 0.10 | 0, -0.01 | 48, -2.69 | 49, -2.24 |
| 259.9 | A | 0, 0.05 | 0, 0.00 | 53, -2.99 | 47, -2.17 |
| 266.8 | A | 3, 0.79* | 0, 0.00 | 48, -2.81 | 42, -2.00 |
| 273.0 | A | 9, 1.22 | 0, -0.02 | 49, -2.91 | 41, -2.01 |
| 275.3 | A | 1, 0.20 | 0, -0.01 | 57, -3.43 | 40, -2.01 |
| 276.1 | A | 1, 0.16 | 0, -0.01 | 58, -3.50 | 40, -2.05* |
| 276.1 | A | 1, 0.25 | 0, -0.01 | 55, -3.28 | 41, -1.96* |
| 278.2 | A | 3, 0.84 | 0, -0.06* | 54, -3.30 | 41, -2.08 |
| 278.6 | A | 33, 0.95* | 6, -0.34* | 34, -2.81 | 26, -1.63 |
| 280.8 | A | 49, 16.77* | 7, -0.36 | 25, -0.71 | 18, -0.55 |
| 290.2 | A | 0, 0.07 | 0, 0.00 | 59, -3.74 | 40, -2.07 |
| 291.7 | A | 10, 0.64 | 0, 0.00 | 53, -3.47 | 36, -1.94 |
| 295.3 | A | 5, 0.18 | 0, -0.02 | 57, -3.76 | 38, -2.07 |
| 295.7 | A | 25, 7.10* | 1, -0.04 | 43, -3.15* | 30, -1.60 |
| 296.7 | A | 5, -0.20 | 0, -0.01 | 56, -3.07* | 37, -1.89 |
| 298.7 | A | 0, 0.06 | 0, 0.00 | 59, -3.80 | 40, -2.16 |
| 300.8 | A | 0, 0.04 | 0, 0.00 | 60, -3.90 | 39, -2.13 |
| 302.1 | A | 0, 0.06 | 0, 0.00 | 61, -4.04 | 37, -2.01 |
| 306.7 | A | 1, 0.23 | 0, 0.00 | 61, -4.05 | 37, -2.05 |
| 309.5 | A | 1, 0.06 | 0, -0.01 | 62, -4.17 | 36, -2.00 |
| 311.3 | A | 7, 1.22 | 1, -0.06 | 56, -3.87 | 35, -1.99 |
| 313.0 | A | 10, 0.49 | 2, -0.16 | 55, -4.03 | 33, -1.91 |
| 314.4 | A | 40, 6.68* | 6, -0.39 | 34, -2.18 | 19, -0.97 |
| 314.8 | A | 3, 0.06 | 0, -0.02 | 60, -4.27 | 35, -2.09 |
| 321.8 | A | 23, 2.08 | 2, -0.15 | 47, -3.61 | 28, -1.68 |
| 324.3 | A | 52, 13.76* | 9, -0.61 | 25, -1.78 | 14, -0.81 |
| 327.9 | A | 37, 13.61* | 2, -0.04* | 39, -2.63 | 21, -1.24 |
| 328.5 | A | 66, 19.07 | 11, -0.77* | 14, -0.66 | 8, -0.37 |
| 332.9 | A | 60, 19.40 | 6, -0.39 | 22, -1.26 | 12, -0.63 |
| 359.1 | A | 84, 22.51 | 15, -1.09 | 0, -0.03 | 0, -0.02 |
| 372.8 | A | 86, 23.99 | 13, -1.00 | 0, -0.01 | 0, -0.01 |
| 426.4 | A | 87, 27.59 | 13, -1.14 | 0, -0.01 | 0, -0.01 |

For a small change of mass, or a mode that the element dominates, and unless the mode mixes with a near one of its own symmetry, a shift is close to ω[√(1 − s(1 − m/m′)) − 1], where m and m′ are the two masses and s is the element's share of the kinetic energy. That is exact for a diatomic molecule, and for any mode to first order in the change of mass. For the mode at 426 cm⁻¹ (A) with ⁶Li that is 426.4 × [√(1 − 0.867 × -0.1538) − 1] = 27.52 cm⁻¹, against 27.59 from the whole matrix. The shifts are harmonic, and leave out the change of volume and the disorder of a mixture of isotopes.

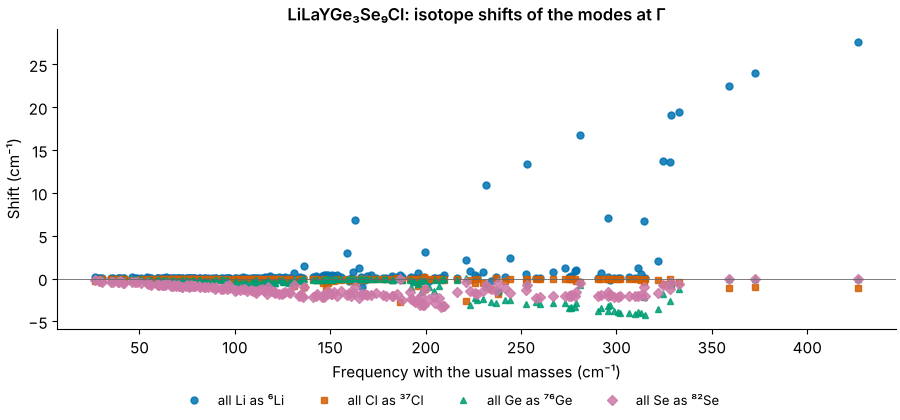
How far each real mode at Γ of ordering F1-4 (P1) moves when all atoms of one element are given another isotope's mass.
